# Local structure and the atoms' vibrations: MgHg2B12O21, polymorph F1

The nominal charges in MgHg2B12O21 are Mg +2, Hg +2, B +3 and O -2.

The phonons here are calculated in the learned interatomic potential that was used for the structure search.

Total scattering and X-ray absorption fine structure see distances between atoms, blurred by vibration. Neighbours tend to move together, so the blur is less than their separate motions would give. For two atoms joined by the unit vector d, the mean square relative displacement is σ² = d·U₁·d + d·U₂·d − 2⟨(d·u₁)(d·u₂)⟩, where U is an atom's own mean square displacement and the last term is summed over all the phonons with their phases.

Polymorph F1's values are those of ordering F1-1 (P1, 36 atoms) alone. It stands for 100% of the weight at 300 K, which is its own and that of any other orderings that weren't calculated and are assigned to it. It is periodic, so disorder among the sites isn't included.

## Polymorph F1

The phonons are the learned potential's, from a supercell of 3564 atoms and a mesh of 10×8×6 wave vectors. Distances are those of its static structure, with no thermal expansion.

### Near contacts

Each row is a set of contacts that symmetry makes equal, in the first shell of its two elements. Two elements are listed if their shortest distance is within 1.25 times the larger of their nearest-neighbour distances. A shell ends at the widest gap in their distances that begins within 1.35 times the shortest. σ² is in Å². The last column is the share of the two atoms' separate motion at 300 K that their moving together removes.

| Pair | Length (Å) | In the primitive cell | σ² at 20 K | σ² at 100 K | σ² at 200 K | σ² at 300 K | σ² at 450 K | σ² at 600 K | Correlation |
| --- | --- | --- | --- | --- | --- | --- | --- | --- | --- |
| B–O | 1.335 | 1 | 0.0019 | 0.0019 | 0.0020 | 0.0020 | 0.0020 | 0.0022 | 87% |
| B–O | 1.346 | 1 | 0.0020 | 0.0020 | 0.0020 | 0.0020 | 0.0021 | 0.0023 | 85% |
| B–O | 1.348 | 1 | 0.0019 | 0.0020 | 0.0020 | 0.0020 | 0.0021 | 0.0022 | 86% |
| B–O | 1.349 | 1 | 0.0020 | 0.0020 | 0.0020 | 0.0020 | 0.0021 | 0.0022 | 85% |
| B–O | 1.349 | 1 | 0.0020 | 0.0020 | 0.0020 | 0.0020 | 0.0021 | 0.0023 | 86% |
| B–O | 1.350 | 1 | 0.0019 | 0.0019 | 0.0020 | 0.0020 | 0.0021 | 0.0022 | 85% |
| B–O | 1.350 | 1 | 0.0020 | 0.0020 | 0.0020 | 0.0020 | 0.0021 | 0.0023 | 86% |
| B–O | 1.353 | 1 | 0.0020 | 0.0020 | 0.0020 | 0.0020 | 0.0021 | 0.0023 | 82% |
| B–O | 1.354 | 1 | 0.0020 | 0.0020 | 0.0020 | 0.0020 | 0.0021 | 0.0023 | 85% |
| B–O | 1.354 | 1 | 0.0020 | 0.0020 | 0.0020 | 0.0020 | 0.0021 | 0.0023 | 89% |
| B–O | 1.354 | 1 | 0.0020 | 0.0020 | 0.0020 | 0.0020 | 0.0021 | 0.0022 | 85% |
| B–O | 1.356 | 1 | 0.0020 | 0.0020 | 0.0020 | 0.0020 | 0.0021 | 0.0023 | 82% |
| B–O | 1.363 | 1 | 0.0020 | 0.0020 | 0.0020 | 0.0020 | 0.0021 | 0.0023 | 82% |
| B–O | 1.364 | 1 | 0.0020 | 0.0020 | 0.0020 | 0.0021 | 0.0022 | 0.0024 | 85% |
| B–O | 1.365 | 1 | 0.0021 | 0.0021 | 0.0021 | 0.0021 | 0.0022 | 0.0024 | 86% |
| B–O | 1.368 | 1 | 0.0020 | 0.0020 | 0.0020 | 0.0021 | 0.0022 | 0.0023 | 80% |
| B–O | 1.370 | 1 | 0.0021 | 0.0021 | 0.0021 | 0.0021 | 0.0022 | 0.0024 | 86% |
| B–O | 1.370 | 1 | 0.0021 | 0.0021 | 0.0021 | 0.0021 | 0.0022 | 0.0024 | 87% |
| B–O | 1.375 | 1 | 0.0021 | 0.0021 | 0.0021 | 0.0022 | 0.0023 | 0.0025 | 80% |
| B–O | 1.377 | 1 | 0.0021 | 0.0021 | 0.0021 | 0.0021 | 0.0022 | 0.0024 | 84% |
| B–O | 1.381 | 1 | 0.0021 | 0.0021 | 0.0022 | 0.0022 | 0.0023 | 0.0025 | 86% |
| B–O | 1.383 | 1 | 0.0021 | 0.0022 | 0.0022 | 0.0022 | 0.0023 | 0.0025 | 87% |
| B–O | 1.392 | 1 | 0.0022 | 0.0022 | 0.0022 | 0.0023 | 0.0024 | 0.0026 | 82% |
| B–O | 1.394 | 1 | 0.0022 | 0.0022 | 0.0022 | 0.0023 | 0.0024 | 0.0026 | 80% |
| B–O | 1.397 | 1 | 0.0023 | 0.0023 | 0.0023 | 0.0023 | 0.0025 | 0.0027 | 86% |
| B–O | 1.401 | 1 | 0.0023 | 0.0023 | 0.0024 | 0.0024 | 0.0026 | 0.0028 | 80% |
| B–O | 1.404 | 1 | 0.0023 | 0.0024 | 0.0024 | 0.0024 | 0.0026 | 0.0028 | 84% |
| B–O | 1.421 | 1 | 0.0024 | 0.0024 | 0.0024 | 0.0025 | 0.0027 | 0.0030 | 82% |
| B–O | 1.430 | 1 | 0.0025 | 0.0025 | 0.0025 | 0.0026 | 0.0028 | 0.0031 | 79% |
| B–O | 1.438 | 1 | 0.0025 | 0.0025 | 0.0026 | 0.0026 | 0.0029 | 0.0032 | 81% |
| B–O | 1.442 | 1 | 0.0025 | 0.0025 | 0.0026 | 0.0027 | 0.0029 | 0.0033 | 83% |
| B–O | 1.446 | 1 | 0.0026 | 0.0026 | 0.0026 | 0.0027 | 0.0029 | 0.0032 | 78% |
| B–O | 1.460 | 1 | 0.0027 | 0.0027 | 0.0028 | 0.0029 | 0.0032 | 0.0036 | 84% |
| B–O | 1.468 | 1 | 0.0028 | 0.0028 | 0.0029 | 0.0030 | 0.0033 | 0.0037 | 80% |
| B–O | 1.476 | 1 | 0.0029 | 0.0029 | 0.0029 | 0.0030 | 0.0033 | 0.0038 | 82% |
| B–O | 1.485 | 1 | 0.0028 | 0.0029 | 0.0029 | 0.0030 | 0.0034 | 0.0038 | 76% |
| B–O | 1.490 | 1 | 0.0030 | 0.0030 | 0.0030 | 0.0032 | 0.0036 | 0.0041 | 80% |
| B–O | 1.492 | 1 | 0.0029 | 0.0029 | 0.0029 | 0.0031 | 0.0034 | 0.0039 | 77% |
| B–O | 1.587 | 1 | 0.0041 | 0.0042 | 0.0044 | 0.0049 | 0.0060 | 0.0073 | 69% |
| Mg–O | 1.988 | 1 | 0.0034 | 0.0035 | 0.0039 | 0.0045 | 0.0058 | 0.0073 | 68% |
| Mg–O | 1.998 | 1 | 0.0036 | 0.0037 | 0.0042 | 0.0050 | 0.0065 | 0.0082 | 68% |
| Mg–O | 2.106 | 1 | 0.0042 | 0.0044 | 0.0054 | 0.0068 | 0.0092 | 0.0118 | 51% |
| Mg–O | 2.122 | 1 | 0.0045 | 0.0049 | 0.0061 | 0.0078 | 0.0107 | 0.0138 | 57% |
| Mg–O | 2.171 | 1 | 0.0048 | 0.0053 | 0.0067 | 0.0087 | 0.0120 | 0.0155 | 49% |
| Mg–O | 2.222 | 1 | 0.0049 | 0.0056 | 0.0075 | 0.0099 | 0.0138 | 0.0179 | 29% |
| Hg–O | 2.066 | 1 | 0.0022 | 0.0023 | 0.0026 | 0.0030 | 0.0039 | 0.0049 | 77% |
| Hg–O | 2.105 | 1 | 0.0021 | 0.0023 | 0.0028 | 0.0034 | 0.0045 | 0.0056 | 71% |
| Hg–O | 2.219 | 1 | 0.0027 | 0.0030 | 0.0038 | 0.0049 | 0.0067 | 0.0086 | 75% |
| Hg–O | 2.275 | 1 | 0.0033 | 0.0037 | 0.0049 | 0.0064 | 0.0089 | 0.0115 | 64% |
| Hg–O | 2.283 | 1 | 0.0032 | 0.0040 | 0.0058 | 0.0079 | 0.0112 | 0.0146 | 54% |
| Hg–O | 2.397 | 1 | 0.0038 | 0.0048 | 0.0071 | 0.0098 | 0.0140 | 0.0183 | 57% |
| Hg–O | 2.530 | 1 | 0.0033 | 0.0046 | 0.0071 | 0.0098 | 0.0141 | 0.0185 | 38% |
| Hg–O | 2.553 | 1 | 0.0044 | 0.0058 | 0.0089 | 0.0123 | 0.0178 | 0.0234 | 48% |
| Hg–O | 2.584 | 1 | 0.0039 | 0.0060 | 0.0098 | 0.0138 | 0.0201 | 0.0264 | 42% |
| Hg–O | 2.709 | 1 | 0.0034 | 0.0051 | 0.0083 | 0.0116 | 0.0168 | 0.0221 | 38% |

Where a shell is narrow, a measurement sees its thermal σ² and the static variance of its lengths added together. By kind, and split at any gap of over 0.2 Å, these are:

| Pair | Contacts in the primitive cell | Mean length (Å) | Static variance (Å²) | Thermal σ² at 20 K (Å²) | At 300 K | Range of lengths (Å) | Range of σ² at 300 K |
| --- | --- | --- | --- | --- | --- | --- | --- |
| B–O | 39 | 1.398 | 0.0030 | 0.0023 | 0.0024 | 1.335 to 1.587 | 0.0020 to 0.0049 |
| Mg–O | 6 | 2.101 | 0.0072 | 0.0042 | 0.0071 | 1.988 to 2.222 | 0.0045 to 0.0099 |
| Hg–O | 10 | 2.372 | 0.0423 | 0.0032 | 0.0083 | 2.066 to 2.709 | 0.0030 to 0.0138 |

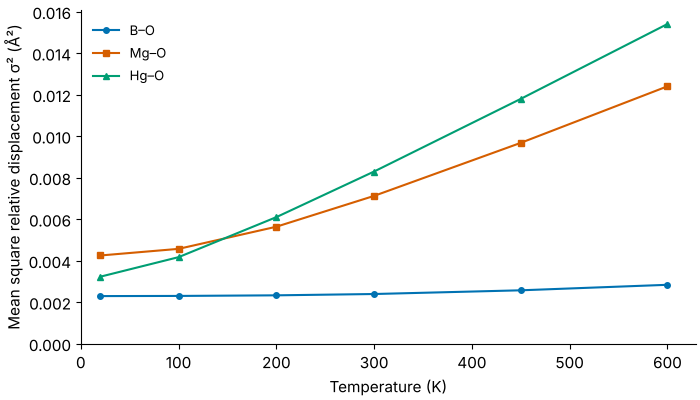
The mean σ² of each kind of near contact in F1. A stiff bond has a small value that rises slowly.

### Pair distribution

Every pair within 13.5 Å adds a Gaussian of variance σ² at its distance. With ρᵢⱼ(r) the pairs of two elements per Å and per atom, each counted from both of its atoms, ρ the atoms per Å³ and w an element's weight, G(r) = Σ wᵢ·wⱼ·ρᵢⱼ(r)/(⟨w⟩²·r) − 4πr·ρ. Here ρ = 1/10.656. For X-rays w is taken as the atomic number, and for neutrons it is the natural element's scattering length in pymatgen's table. At 300 K, in 1/Å²:

| r (Å) | X-rays | neutrons |
| --- | --- | --- |
| 1.20 | −1.41 | −1.39 |
| 1.30 | −0.27 | 1.79 |
| 1.40 | 1.12 | 5.65 |
| 1.50 | −0.97 | 0.34 |
| 1.60 | −1.77 | −1.59 |
| 1.70 | −1.99 | −1.96 |
| 1.80 | −2.12 | −2.11 |
| 1.90 | −2.11 | −2.11 |
| 2.00 | −1.29 | −1.68 |
| 2.10 | −0.02 | −1.24 |
| 2.20 | −0.19 | −1.10 |
| 2.30 | 1.05 | 1.45 |
| 2.40 | 1.72 | 4.06 |
| 2.50 | −0.41 | 0.03 |
| 2.60 | −1.31 | −1.71 |
| 2.70 | −1.25 | −1.38 |
| 2.80 | −1.24 | −0.78 |
| 2.90 | −1.17 | −0.69 |
| 3.00 | −0.51 | −0.20 |
| 3.10 | −0.08 | 0.14 |
| 3.20 | −0.05 | −0.06 |
| 3.30 | −0.16 | −0.32 |
| 3.40 | 0.24 | 0.08 |
| 3.50 | 0.55 | 0.81 |
| 3.60 | 0.05 | 1.44 |
| 3.70 | −0.26 | 0.79 |
| 3.80 | 1.14 | 0.10 |
| 3.90 | 2.35 | −0.25 |
| 4.00 | 1.15 | −0.40 |
| 4.10 | −0.23 | −0.20 |
| 4.20 | −0.81 | −0.35 |
| 4.30 | −0.18 | 0.08 |
| 4.40 | −0.11 | 0.39 |
| 4.50 | −0.71 | 0.20 |
| 4.60 | −0.84 | 0.08 |
| 4.70 | −0.47 | 0.27 |
| 4.80 | −0.47 | 0.32 |
| 4.90 | −0.95 | 0.19 |
| 5.00 | −1.14 | 0.35 |
| 5.10 | −1.04 | 0.51 |
| 5.20 | −0.90 | 0.30 |
| 5.30 | −0.24 | 0.07 |
| 5.40 | 0.54 | −0.12 |
| 5.50 | 0.48 | −0.18 |
| 5.60 | 1.10 | 0.22 |
| 5.70 | 2.11 | 0.65 |
| 5.80 | 1.65 | 0.64 |
| 5.90 | −0.03 | 0.05 |
| 6.00 | −1.35 | −0.67 |
| 6.10 | −1.84 | −1.05 |
| 6.20 | −1.54 | −1.09 |
| 6.30 | −0.52 | −0.75 |
| 6.40 | 0.65 | −0.26 |
| 6.50 | 1.47 | −0.04 |
| 6.60 | 1.75 | −0.09 |
| 6.70 | 1.29 | −0.19 |
| 6.80 | 0.52 | −0.19 |
| 6.90 | 0.06 | −0.11 |
| 7.00 | −0.23 | −0.23 |
| 7.10 | −0.74 | −0.53 |
| 7.20 | −1.13 | −0.59 |
| 7.30 | −0.95 | −0.21 |
| 7.40 | −0.47 | 0.29 |
| 7.50 | −0.11 | 0.52 |
| 7.60 | 0.10 | 0.67 |
| 7.70 | −0.14 | 0.78 |
| 7.80 | −0.87 | 0.49 |
| 7.90 | −1.26 | −0.01 |
| 8.00 | −0.57 | −0.09 |

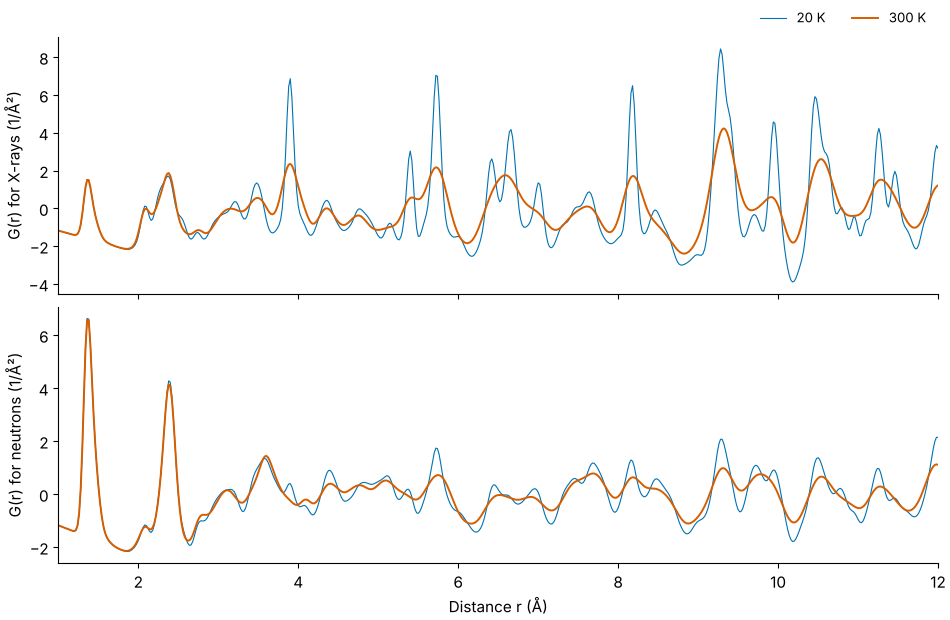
The reduced pair distribution function of F1 at 20 and 300 K, weighted for X-rays and for neutrons. The peaks' widths come from harmonic vibration alone, with no instrument's blur.

### Kinetic energies and isotopes

An atom's kinetic energy K is half of its share of every mode's energy, and its mean force constant is its mass times its mean square angular frequency. K exceeds the classical 3kT/2 by an amount that, when hot, goes as the force constant over the mass, so among one element's sites the stiffest draws the heavy isotopes most. Modes too soft to count elsewhere are given their classical energy here. For a nominal isotope one unit heavier than the element's mean mass m, whether or not it has one, ln β = (K/kT − 3/2)/(m + 1), to first order in the mass. For the first site below at 300 K that is (92.558/25.852 − 1.5)/(10.81 + 1) = 176.15×10⁻³. Between two phases at equilibrium the difference of their 1000 ln β is the vibrational part of the fractionation, per thousand. In the heaviest elements the nucleus's size matters more.

| Element | Atoms | Nearest neighbour (Å) | K at 20 K (meV) | K at 300 K | K at 600 K | Force constant (N/m) | 1000 ln β at 300 K | At 600 K |
| --- | --- | --- | --- | --- | --- | --- | --- | --- |
| B | 1 | 1.354 | 86.987 | 92.558 | 112.429 | 686 | 176.15 | 57.11 |
| B | 1 | 1.346 | 82.544 | 88.382 | 109.148 | 613 | 162.47 | 51.74 |
| B | 1 | 1.446 | 80.344 | 85.150 | 105.863 | 532 | 151.88 | 46.36 |
| B | 1 | 1.438 | 80.813 | 85.583 | 106.175 | 538 | 153.30 | 46.87 |
| B | 1 | 1.353 | 87.419 | 93.285 | 113.102 | 703 | 178.53 | 58.21 |
| B | 1 | 1.335 | 85.759 | 91.432 | 111.487 | 664 | 172.46 | 55.57 |
| B | 1 | 1.350 | 86.763 | 92.543 | 112.450 | 687 | 176.10 | 57.14 |
| B | 1 | 1.421 | 79.814 | 85.017 | 106.135 | 542 | 151.45 | 46.80 |
| B | 1 | 1.350 | 88.111 | 93.673 | 113.307 | 706 | 179.80 | 58.55 |
| B | 1 | 1.348 | 88.009 | 93.709 | 113.435 | 710 | 179.92 | 58.76 |
| B | 1 | 1.349 | 88.168 | 93.783 | 113.471 | 711 | 180.16 | 58.82 |
| B | 1 | 1.349 | 87.152 | 93.081 | 112.934 | 699 | 177.86 | 57.94 |
| O | 1 | 1.401 | 54.200 | 64.968 | 93.047 | 425 | 59.60 | 17.62 |
| O | 1 | 1.375 | 55.715 | 65.704 | 93.499 | 438 | 61.27 | 18.14 |
| O | 1 | 1.335 | 48.653 | 61.420 | 91.133 | 378 | 51.52 | 15.45 |
| O | 1 | 1.404 | 46.698 | 59.139 | 89.267 | 316 | 46.33 | 13.32 |
| O | 1 | 1.381 | 54.523 | 66.923 | 94.720 | 480 | 64.04 | 19.53 |
| O | 1 | 1.370 | 56.571 | 68.666 | 96.057 | 523 | 68.01 | 21.05 |
| O | 1 | 1.350 | 53.298 | 67.387 | 95.574 | 517 | 65.10 | 20.50 |
| O | 1 | 1.368 | 55.598 | 67.033 | 94.780 | 483 | 64.29 | 19.60 |
| O | 1 | 1.353 | 53.592 | 66.668 | 95.166 | 507 | 63.46 | 20.04 |
| O | 1 | 1.365 | 52.870 | 66.441 | 94.621 | 481 | 62.95 | 19.42 |
| O | 1 | 1.349 | 54.707 | 66.171 | 94.171 | 464 | 62.33 | 18.90 |
| O | 1 | 1.349 | 54.288 | 65.855 | 93.867 | 454 | 61.61 | 18.56 |
| O | 1 | 1.350 | 54.275 | 65.919 | 93.962 | 457 | 61.76 | 18.67 |
| O | 1 | 1.348 | 53.951 | 65.700 | 93.850 | 455 | 61.26 | 18.54 |
| O | 1 | 1.354 | 55.139 | 67.014 | 94.794 | 483 | 64.25 | 19.61 |
| O | 1 | 1.397 | 52.621 | 63.625 | 92.070 | 395 | 56.54 | 16.51 |
| O | 1 | 1.356 | 54.230 | 67.628 | 95.466 | 507 | 65.65 | 20.38 |
| O | 1 | 1.394 | 54.536 | 65.765 | 93.826 | 452 | 61.41 | 18.51 |
| O | 1 | 1.354 | 56.115 | 66.798 | 94.405 | 468 | 63.76 | 19.17 |
| O | 1 | 1.364 | 53.900 | 65.828 | 93.907 | 456 | 61.55 | 18.60 |
| O | 1 | 1.346 | 46.362 | 59.696 | 90.059 | 347 | 47.60 | 14.23 |
| Mg | 1 | 1.988 | 29.084 | 46.543 | 81.644 | 161 | 11.87 | 3.12 |
| Hg | 1 | 2.066 | 8.400 | 39.857 | 78.121 | 183 | 0.21 | 0.05 |
| Hg | 1 | 2.219 | 7.918 | 39.535 | 77.946 | 126 | 0.15 | 0.04 |

## Limits

As a test, six supercells were drawn from the harmonic phonons' own distribution of displacements, with zero-point motion. This is the rms force that the harmonic constants miss in them, as a share of the whole, at the first of 100, 300 and 600 K where it passes 40%. The test's supercell is smaller than the phonons', and has harmonic constants of its own. A large share need not shift an element's mean frequency much.

| T (K) | All atoms of F1 | B | O | Mg | Hg |
| --- | --- | --- | --- | --- | --- |
| 600 | 31% | 27% | 33% | 40% | 39% |

The motion is harmonic, so the peaks are symmetric. These values have no error bar of their own. With the force constants interpolated between the supercell's own wave vectors, F1 has imaginary modes down to 0.29i THz, which are left out of any sum that meets them. At q = (−1/16, −1/16, −1/16) in the conventional cell's reciprocal axes, interpolation gives 0.29i THz, and a supercell that holds that wave vector gives 0.43 THz. So that mode is an artefact of the interpolation. For Mg in F1 40% of the rms force isn't harmonic at 600 K, so that element's motion is rough from there. No separate long-range electric term is added to the phonons, so the splitting of longitudinal from transverse optical modes is missing at Γ and rough near it. Neutrons are strongly absorbed by natural B and Hg, and that absorption is left out.
